# The orderings of K5Mn5Se3Br9 on framework F1

The nominal charges in K5Mn5Se3Br9 are K +1, Mn +2, Se -2 and Br -1. This lists ways in which its elements can be arranged on one framework, each relaxed, atoms and cell together. These energies come from a learned interatomic potential, not from DFT, and are for static structures at zero pressure.

Framework F1 was taken from state S1. In its cell of 44 atoms, Se and Br share sites, which gives 134596 arrangements. With the shared sites taken as alike it has space group Cm, and 2 symmetry operations map the cell on itself. 1589 distinct ones were relaxed. A lattice cluster expansion proposed most of them, by importance sampling, but every energy is the potential's own. In 296 the atoms left the framework as they relaxed.

The mean cell, in Å and degrees: a 8.224, b 11.326, c 15.380, α 104.0, β 89.5, γ 101.0
Its other atoms, in fractional coordinates:
K 0.086 0.350 0.349
K 0.120 0.478 0.076
K 0.195 0.788 0.569
K 0.294 0.198 0.806
K 0.226 0.896 0.277
K 0.582 0.343 0.347
K 0.621 0.477 0.076
K 0.692 0.787 0.569
K 0.795 0.203 0.806
K 0.727 0.898 0.276
Mn 0.158 0.622 0.822
Mn 0.019 0.084 0.531
Mn 0.371 0.464 0.609
Mn 0.294 0.144 0.082
Mn 0.456 0.819 0.037
Mn 0.654 0.613 0.820
Mn 0.521 0.083 0.531
Mn 0.867 0.459 0.611
Mn 0.789 0.145 0.083
Mn 0.952 0.790 0.027
The shared sites:
1 0.299 0.194 0.479
2 0.337 0.354 0.189
3 0.002 0.029 0.677
4 0.428 0.702 0.153
5 0.425 0.689 0.731
6 0.016 0.045 0.160
7 0.096 0.384 0.682
8 0.382 0.524 0.908
9 0.382 0.542 0.477
10 0.036 0.182 0.967
11 0.470 0.875 0.425
12 0.215 0.849 0.950
13 0.801 0.197 0.480
14 0.837 0.353 0.190
15 0.501 0.029 0.677
16 0.926 0.701 0.156
17 0.927 0.692 0.729
18 0.514 0.043 0.163
19 0.595 0.385 0.683
20 0.883 0.527 0.905
21 0.882 0.540 0.480
22 0.534 0.176 0.969
23 0.968 0.875 0.425
24 0.717 0.845 0.950

Each line gives the elements on the shared sites in that order, the space group before relaxing if it isn't P1, the number of arrangements that symmetry makes the same as this one, the relaxed volume in Å³/atom, and the energy in meV per atom above the lowest state of K5Mn5Se3Br9 that the search found. These are the 100 lowest of the 1589, in no order.

Se Br Br Br Br Br Se Br Br Br Br Se Br Br Br Br Br Se Se Se Br Br Br Br, ×2, 29.47, +11.0
Se Br Br Br Br Br Se Br Br Br Br Se Se Br Br Br Br Br Se Br Br Se Br Br, ×2, 29.78, +15.8
Se Br Br Br Br Br Se Br Br Se Br Se Se Br Br Br Br Br Br Br Br Br Br Se, ×2, 29.83, +13.2
Br Br Br Br Br Br Se Se Br Br Br Br Se Br Br Br Br Se Se Br Br Br Br Se, ×2, 29.39, +15.6
Se Br Br Br Br Br Se Br Br Br Br Br Se Br Br Br Se Se Br Br Br Br Br Se, ×2, 29.68, +17.8
Se Br Br Br Br Br Se Br Br Br Br Br Se Br Br Br Br Se Se Br Br Br Br Se, ×2, 29.70, +7.1
Se Br Br Br Br Se Se Br Br Br Br Br Se Br Br Br Br Se Br Br Br Br Br Se, ×2, 30.04, +8.1
Se Br Br Br Br Br Se Br Br Br Br Se Se Br Br Br Br Se Br Br Br Br Br Se, ×2, 29.68, +5.8
Br Br Br Br Br Br Se Br Br Br Br Se Se Br Br Br Br Se Se Se Br Br Br Br, ×2, 29.46, +10.8
Se Br Br Br Br Br Br Se Br Br Br Se Se Br Br Br Br Br Se Br Br Br Br Se, ×2, 29.63, +5.2
Se Br Br Br Br Br Br Br Br Br Br Se Br Br Br Br Se Se Se Se Br Br Br Br, ×2, 29.91, +16.9
Se Br Br Br Br Br Se Br Br Br Br Se Br Br Br Br Se Br Se Br Br Br Br Se, ×2, 29.43, +8.9
Se Br Br Br Br Br Se Se Br Br Br Se Br Br Br Br Br Br Se Se Br Br Br Br, ×2, 29.64, +9.5
Se Br Br Br Br Br Br Br Br Se Br Se Se Br Br Br Br Br Se Br Br Br Br Se, ×2, 29.81, +13.4
Br Br Br Br Br Br Se Se Br Br Br Se Br Br Br Br Se Br Se Br Br Br Br Se, ×2, 29.57, +15.7
Se Br Br Br Br Se Br Br Br Br Br Br Se Br Br Br Br Se Se Br Br Br Br Se, ×2, 30.30, +10.3
Br Br Br Br Br Br Se Br Br Br Br Se Se Br Br Br Se Br Se Br Br Br Br Se, ×2, 29.45, +12.4
Se Br Br Br Br Br Se Se Br Br Br Se Se Br Br Br Br Br Br Br Br Br Br Se, ×2, 29.63, +4.9
Se Br Br Br Br Br Br Br Br Br Br Se Se Br Br Br Br Se Se Br Br Br Br Se, ×2, 29.69, +6.0
Se Br Br Br Br Br Se Br Br Br Br Se Se Br Br Br Br Br Se Se Br Br Br Br, ×2, 29.72, +7.9
Br Br Br Br Se Br Se Br Br Br Br Se Se Br Br Br Br Se Se Br Br Br Br Br, ×2, 29.51, +15.6
Br Br Br Br Br Br Se Se Br Br Br Br Se Br Br Br Br Se Se Se Br Br Br Br, ×2, 29.49, +17.5
Se Br Br Br Br Br Se Se Br Br Br Br Se Br Br Br Br Se Br Br Br Br Br Se, ×2, 29.66, +14.1
Se Br Br Br Br Br Se Br Br Br Br Br Se Br Br Br Br Se Se Se Br Br Br Br, ×2, 30.09, +9.4
Se Br Br Br Br Se Se Br Br Br Br Br Br Br Br Br Se Se Br Br Br Br Br Se, ×2, 29.95, +16.9
Se Br Br Br Br Br Se Br Br Br Br Se Br Br Br Br Br Se Se Br Br Br Br Se, ×2, 29.41, +8.4
Se Br Br Br Br Se Br Br Br Br Br Se Se Br Br Br Se Br Br Br Br Br Br Se, ×2, 29.69, +16.0
Br Br Br Br Se Se Se Br Br Br Br Br Se Br Br Br Br Se Se Br Br Br Br Br, ×2, 30.11, +16.2
Br Br Br Br Br Br Se Br Br Se Br Se Se Br Br Br Br Br Se Br Br Br Br Se, ×2, 29.58, +16.2
Se Br Br Br Br Br Se Br Br Br Br Se Br Br Br Br Se Se Br Br Br Br Br Se, ×2, 29.64, +15.7
Se Br Br Br Br Se Br Se Br Br Br Se Br Br Br Br Br Br Se Br Br Br Br Se, ×2, 29.60, +15.7
Se Br Br Br Br Br Se Br Br Br Br Se Se Br Br Br Br Se Br Se Br Br Br Br, ×2, 29.75, +11.3
Br Br Br Br Br Br Se Br Br Br Br Se Se Br Br Br Br Se Se Br Br Br Br Se, ×2, 29.40, +8.6
Br Br Br Br Br Se Se Br Br Br Br Br Se Br Br Br Br Se Se Br Br Br Br Se, ×2, 30.18, +11.5
Se Br Br Br Br Br Se Se Br Br Br Br Br Br Br Br Br Se Se Se Br Br Br Br, ×2, 29.50, +17.2
Se Br Br Br Br Br Se Br Br Br Br Br Br Br Br Br Se Se Se Br Br Br Br Se, ×2, 29.51, +16.1
Br Br Br Br Se Br Se Se Br Br Br Se Se Br Br Br Br Br Se Br Br Br Br Br, ×2, 29.63, +16.3
Se Br Br Br Br Br Se Se Br Br Br Br Se Br Br Br Br Br Se Se Br Br Br Br, Cm, ×1, 29.92, +12.8
Se Br Br Br Br Br Br Se Br Br Br Br Se Br Br Br Br Se Se Br Br Br Br Se, ×2, 29.63, +16.5
Br Br Br Br Se Br Se Br Br Br Br Se Se Br Br Br Br Br Br Se Br Br Br Se, ×2, 29.60, +14.9
Se Br Br Br Br Br Se Br Br Br Br Se Br Br Br Br Se Br Se Se Br Br Br Br, ×2, 29.63, +16.4
Br Br Br Br Br Se Se Br Br Br Br Se Se Br Br Br Br Br Se Se Br Br Br Br, ×2, 29.42, +14.8
Se Br Br Br Br Br Se Se Br Br Br Se Br Br Br Br Se Br Br Br Br Br Br Se, ×2, 29.62, +15.2
Br Br Br Br Br Se Se Se Br Br Br Se Se Br Br Br Br Br Br Br Br Br Br Se, ×2, 29.61, +15.9
Se Br Br Br Br Br Se Br Br Br Br Se Se Br Br Br Se Br Br Br Br Br Br Se, ×2, 29.64, +10.5
Se Br Br Br Br Br Se Se Br Br Br Se Se Br Br Br Br Br Br Se Br Br Br Br, ×2, 29.82, +13.1
Br Br Br Br Br Se Se Br Br Br Br Se Br Br Br Br Se Br Se Br Br Br Br Se, ×2, 29.55, +16.7
Se Br Br Br Br Br Se Br Br Br Br Se Se Br Br Br Br Br Se Br Br Br Br Se, Cm, ×1, 29.59, 0.0
Se Br Br Br Br Se Se Se Br Br Br Se Br Br Br Br Br Br Br Br Br Br Br Se, ×2, 29.63, +16.2
Se Br Br Br Br Br Br Br Br Br Br Se Se Br Br Br Br Se Se Se Br Br Br Br, ×2, 29.83, +8.1
Se Br Br Br Br Se Se Br Br Br Br Br Se Br Br Br Se Br Br Br Br Br Br Se, ×2, 29.73, +16.9
Se Br Br Br Br Se Se Br Br Br Br Br Se Br Br Br Br Br Se Br Br Br Br Se, ×2, 29.69, +7.0
Br Br Br Br Br Br Se Se Br Br Br Se Se Br Br Br Br Br Br Se Br Br Br Se, ×2, 29.60, +13.6
Se Br Br Br Br Br Se Se Br Br Br Br Br Br Br Br Br Br Se Se Br Br Br Se, ×2, 29.62, +9.7
Se Br Br Br Se Br Se Br Br Br Br Se Br Br Br Br Se Br Br Br Br Br Br Se, ×2, 29.76, +17.7
Br Br Br Br Se Se Se Br Br Br Br Se Se Br Br Br Br Br Br Br Br Br Br Se, ×2, 29.63, +15.2
Br Br Br Br Se Br Br Br Br Br Br Se Se Br Br Br Br Se Se Se Br Br Br Br, ×2, 29.81, +16.9
Se Br Br Br Br Br Se Se Br Br Br Br Se Br Br Br Se Br Se Br Br Br Br Br, ×2, 30.03, +14.6
Se Br Br Br Br Br Se Br Br Br Br Br Se Br Br Br Br Br Se Se Br Br Br Se, ×2, 29.73, +7.8
Br Br Br Br Se Se Se Br Br Br Br Br Se Br Br Br Br Br Se Br Br Br Br Se, ×2, 29.52, +15.7
Br Br Br Br Br Br Se Br Br Br Br Se Br Br Br Br Se Br Se Se Br Br Br Se, ×2, 29.56, +14.5
Se Br Br Br Br Br Se Se Br Br Br Se Br Br Br Br Br Br Br Se Br Br Br Se, ×2, 29.60, +14.1
Se Br Br Br Se Br Se Br Br Br Br Br Se Br Br Br Br Se Br Br Br Br Br Se, ×2, 29.72, +17.1
Br Br Br Br Br Br Se Se Br Br Br Se Se Br Br Br Br Se Se Br Br Br Br Br, ×2, 29.39, +15.4
Se Br Br Br Br Br Se Br Br Br Br Br Br Br Br Br Br Se Se Se Br Br Br Se, ×2, 29.48, +11.2
Br Br Br Br Br Se Se Se Br Br Br Br Se Br Br Br Br Se Se Br Br Br Br Br, ×2, 29.96, +18.0
Se Br Br Br Br Se Se Br Br Br Br Br Se Br Br Br Br Se Se Br Br Br Br Br, Cm, ×1, 30.44, +7.4
Se Br Br Br Br Se Se Se Br Br Br Br Br Br Br Br Br Se Se Br Br Br Br Br, ×2, 29.96, +17.5
Br Br Br Br Br Br Se Br Br Br Br Br Se Br Br Br Br Se Se Se Br Br Br Se, ×2, 29.46, +10.5
Se Br Br Br Se Br Br Se Br Br Br Se Se Br Br Br Br Br Br Br Br Br Br Se, ×2, 29.64, +15.8
Se Br Br Br Br Br Se Se Br Br Br Se Br Br Br Br Br Se Se Br Br Br Br Br, ×2, 29.49, +14.0
Se Br Br Br Br Br Se Br Br Se Br Se Se Br Br Br Br Br Se Br Br Br Br Br, ×2, 29.77, +15.5
Se Br Br Br Br Br Se Br Br Br Br Se Br Br Br Br Br Se Br Se Br Br Br Se, ×2, 29.62, +16.2
Se Br Br Br Se Br Br Br Br Br Br Se Br Br Br Br Br Se Se Br Br Br Br Se, ×2, 29.63, +17.9
Se Br Br Br Br Se Br Se Br Br Br Br Se Br Br Br Br Se Se Br Br Br Br Br, ×2, 30.17, +18.1
Br Br Br Br Br Br Se Br Br Br Br Se Se Br Br Br Br Br Se Se Br Br Br Se, ×2, 29.35, +5.6
Se Br Br Br Br Br Br Br Br Br Br Se Se Br Br Br Br Se Br Se Br Br Br Se, ×2, 29.70, +15.7
Se Br Br Br Br Br Br Se Br Br Br Se Se Br Br Br Br Se Se Br Br Br Br Br, ×2, 29.66, +14.0
Br Br Br Br Br Br Se Br Br Br Br Se Se Br Br Br Se Br Br Se Br Br Br Se, ×2, 29.68, +16.2
Se Br Br Br Se Se Se Br Br Br Br Br Se Br Br Br Br Br Br Br Br Br Br Se, ×2, 29.70, +17.9
Se Br Br Br Br Br Se Br Br Br Br Se Br Br Br Br Br Br Se Se Br Br Br Se, ×2, 29.33, +6.6
Se Br Br Br Br Br Se Br Br Br Br Se Br Br Br Br Se Br Br Se Br Br Br Se, ×2, 29.73, +13.7
Br Br Br Br Br Br Se Se Br Br Br Se Br Br Br Br Br Br Se Se Br Br Br Se, Cm, ×1, 29.48, +13.1
Br Br Br Br Se Br Br Br Br Br Br Se Se Br Br Br Br Se Se Br Br Br Br Se, ×2, 29.65, +15.1
Se Br Br Br Br Se Se Se Br Br Br Br Br Br Br Br Se Br Se Br Br Br Br Br, ×2, 29.93, +17.5
Se Br Br Br Br Br Se Se Br Br Br Br Se Br Br Br Br Br Br Se Br Br Br Se, ×2, 29.78, +10.0
Se Br Br Br Se Br Se Br Br Br Br Se Se Br Br Br Br Br Br Br Br Br Br Se, ×2, 29.64, +10.5
Se Br Br Br Br Br Br Br Br Br Br Br Se Br Br Br Br Se Se Se Br Br Br Se, ×2, 29.75, +11.3
Br Br Br Br Se Se Se Br Br Br Br Se Br Br Br Br Br Br Se Br Br Br Br Se, ×2, 29.55, +17.3
Se Br Br Br Se Se Br Br Br Br Br Se Se Br Br Br Br Br Br Br Br Br Br Se, ×2, 29.66, +17.2
Se Br Br Br Br Br Se Se Br Br Br Se Se Br Br Br Br Se Br Br Br Br Br Br, ×2, 29.64, +15.8
Br Br Br Br Se Br Se Br Br Br Br Br Se Br Br Br Br Se Se Br Br Br Br Se, ×2, 29.52, +15.5
Se Br Br Br Br Br Br Se Br Br Br Se Se Br Br Br Br Br Br Se Br Br Br Se, Cm, ×1, 29.63, +14.5
Se Br Br Br Br Br Br Br Br Br Br Se Br Br Br Br Se Br Se Se Br Br Br Se, ×2, 29.67, +13.1
Br Br Br Br Br Se Se Br Br Br Br Se Se Br Br Br Br Se Se Br Br Br Br Br, ×2, 30.16, +11.8
Br Br Br Br Br Br Se Br Br Br Br Se Br Br Br Br Br Se Se Se Br Br Br Se, ×2, 29.51, +16.3
Br Br Br Br Br Br Se Br Br Br Br Se Se Br Br Br Br Br Se Br Br Se Br Se, ×2, 29.59, +16.0
Se Br Br Br Br Br Se Br Br Br Br Br Se Br Br Br Br Se Br Se Br Br Br Se, ×2, 29.82, +8.2
Br Br Br Br Se Br Se Br Br Br Br Se Se Br Br Br Br Se Br Br Br Br Br Se, ×2, 29.62, +14.4
Se Br Br Br Br Br Se Se Br Br Br Br Se Br Br Br Br Se Se Br Br Br Br Br, ×2, 29.70, +16.5

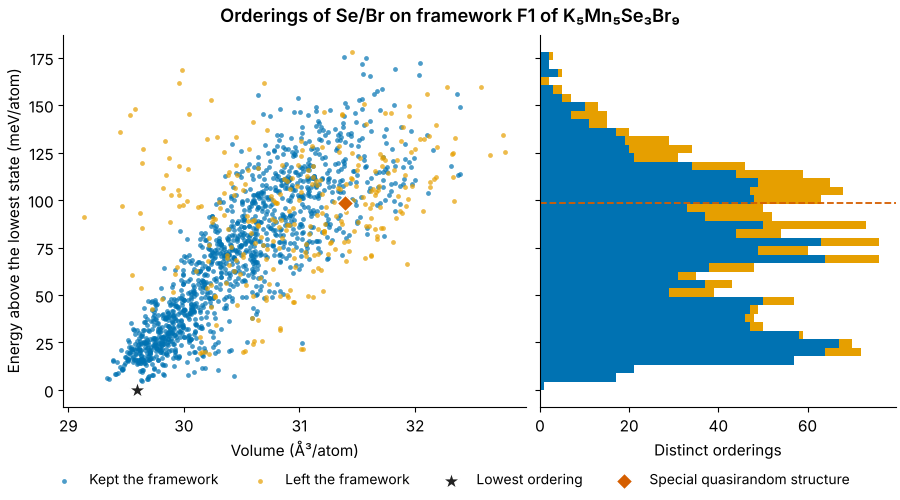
A sample of 1,589 orderings of Se/Br in the 44-atom cell of framework F1, weighted towards low energies, lies from 0.0 to +178.2 meV/atom once relaxed. The special quasirandom structure lies at +98.7. In 296 the atoms left the framework.
